# Local structure and the atoms' vibrations: Cs7K6Rb7Tl7N9, polymorph S354

The nominal charges in Cs7K6Rb7Tl7N9 are Cs +1, K +1, Rb +1, Tl +1 and N -3.

The phonons here are calculated in the learned interatomic potential that was used for the structure search.

Total scattering and X-ray absorption fine structure see distances between atoms, blurred by vibration. Neighbours tend to move together, so the blur is less than their separate motions would give. For two atoms joined by the unit vector d, the mean square relative displacement is σ² = d·U₁·d + d·U₂·d − 2⟨(d·u₁)(d·u₂)⟩, where U is an atom's own mean square displacement and the last term is summed over all the phonons with their phases.

## Polymorph S354

The phonons are the learned potential's, from a supercell of 1008 atoms and a mesh of 12×10×4 wave vectors. Distances are those of its static structure, with no thermal expansion.

### Near contacts

Each row is a set of contacts that symmetry makes equal, in the first shell of its two elements. Two elements are listed if their shortest distance is within 1.25 times the larger of their nearest-neighbour distances. A shell ends at the widest gap in their distances that begins within 1.35 times the shortest. σ² is in Å². The last column is the share of the two atoms' separate motion at 300 K that their moving together removes.

| Pair | Length (Å) | In the primitive cell | σ² at 20 K | σ² at 100 K | σ² at 200 K | σ² at 300 K | σ² at 450 K | σ² at 600 K | Correlation |
| --- | --- | --- | --- | --- | --- | --- | --- | --- | --- |
| N–N | 1.176 | 1 | 0.0013 | 0.0013 | 0.0013 | 0.0013 | 0.0014 | 0.0014 | 98% |
| N–N | 1.182 | 1 | 0.0014 | 0.0014 | 0.0014 | 0.0014 | 0.0015 | 0.0015 | 99% |
| N–N | 1.182 | 1 | 0.0013 | 0.0013 | 0.0013 | 0.0013 | 0.0014 | 0.0014 | 99% |
| N–N | 1.182 | 1 | 0.0013 | 0.0013 | 0.0013 | 0.0013 | 0.0014 | 0.0014 | 99% |
| N–N | 1.182 | 1 | 0.0014 | 0.0014 | 0.0014 | 0.0014 | 0.0014 | 0.0014 | 99% |
| K–N | 2.830 | 1 | 0.0088 | 0.0110 | 0.0174 | 0.0247 | 0.0360 | 0.0475 | 75% |
| K–N | 2.927 | 1 | 0.0094 | 0.0122 | 0.0193 | 0.0274 | 0.0400 | 0.0528 | 69% |
| K–N | 2.927 | 1 | 0.0097 | 0.0127 | 0.0202 | 0.0287 | 0.0421 | 0.0556 | 71% |
| K–N | 2.966 | 1 | 0.0124 | 0.0195 | 0.0340 | 0.0494 | 0.0731 | 0.0969 | 63% |
| K–N | 2.990 | 1 | 0.0125 | 0.0226 | 0.0407 | 0.0598 | 0.0887 | 0.1178 | 38% |
| K–N | 3.003 | 1 | 0.0086 | 0.0149 | 0.0259 | 0.0375 | 0.0552 | 0.0731 | 58% |
| Cs–N | 3.079 | 1 | 0.0061 | 0.0096 | 0.0165 | 0.0238 | 0.0351 | 0.0464 | 78% |
| Cs–N | 3.080 | 1 | 0.0062 | 0.0100 | 0.0171 | 0.0248 | 0.0365 | 0.0484 | 74% |
| Cs–N | 3.114 | 1 | 0.0073 | 0.0096 | 0.0151 | 0.0214 | 0.0313 | 0.0413 | 74% |
| Cs–N | 3.117 | 1 | 0.0068 | 0.0088 | 0.0137 | 0.0192 | 0.0280 | 0.0369 | 76% |
| Cs–N | 3.121 | 1 | 0.0098 | 0.0142 | 0.0242 | 0.0350 | 0.0517 | 0.0686 | 62% |
| Cs–N | 3.125 | 1 | 0.0074 | 0.0102 | 0.0163 | 0.0233 | 0.0340 | 0.0449 | 72% |
| Cs–N | 3.126 | 1 | 0.0074 | 0.0115 | 0.0199 | 0.0289 | 0.0426 | 0.0564 | 72% |
| Cs–N | 3.130 | 1 | 0.0081 | 0.0124 | 0.0213 | 0.0308 | 0.0454 | 0.0602 | 66% |
| Cs–N | 3.132 | 1 | 0.0073 | 0.0096 | 0.0151 | 0.0214 | 0.0313 | 0.0413 | 75% |
| Cs–N | 3.135 | 1 | 0.0093 | 0.0141 | 0.0243 | 0.0352 | 0.0520 | 0.0689 | 69% |
| Cs–N | 3.137 | 1 | 0.0076 | 0.0104 | 0.0170 | 0.0242 | 0.0355 | 0.0470 | 71% |
| Cs–N | 3.151 | 1 | 0.0074 | 0.0103 | 0.0167 | 0.0238 | 0.0348 | 0.0460 | 74% |
| Cs–N | 3.158 | 1 | 0.0084 | 0.0125 | 0.0208 | 0.0299 | 0.0440 | 0.0583 | 68% |
| Cs–N | 3.161 | 1 | 0.0076 | 0.0128 | 0.0227 | 0.0331 | 0.0490 | 0.0650 | 65% |
| Cs–N | 3.173 | 1 | 0.0081 | 0.0130 | 0.0225 | 0.0327 | 0.0483 | 0.0641 | 63% |
| Cs–N | 3.186 | 1 | 0.0075 | 0.0111 | 0.0181 | 0.0260 | 0.0381 | 0.0504 | 69% |
| Cs–N | 3.200 | 1 | 0.0096 | 0.0138 | 0.0232 | 0.0335 | 0.0494 | 0.0655 | 64% |
| Cs–N | 3.210 | 1 | 0.0080 | 0.0119 | 0.0197 | 0.0283 | 0.0416 | 0.0550 | 69% |
| Cs–N | 3.211 | 1 | 0.0086 | 0.0132 | 0.0222 | 0.0321 | 0.0472 | 0.0626 | 60% |
| Cs–N | 3.212 | 1 | 0.0083 | 0.0120 | 0.0198 | 0.0284 | 0.0418 | 0.0553 | 71% |
| Cs–N | 3.220 | 1 | 0.0113 | 0.0185 | 0.0325 | 0.0475 | 0.0704 | 0.0934 | 47% |
| Cs–N | 3.222 | 1 | 0.0082 | 0.0128 | 0.0217 | 0.0313 | 0.0461 | 0.0610 | 63% |
| Cs–N | 3.224 | 1 | 0.0111 | 0.0179 | 0.0314 | 0.0458 | 0.0678 | 0.0901 | 49% |
| Cs–N | 3.229 | 1 | 0.0062 | 0.0109 | 0.0188 | 0.0272 | 0.0401 | 0.0530 | 61% |
| Cs–N | 3.259 | 1 | 0.0083 | 0.0133 | 0.0225 | 0.0325 | 0.0479 | 0.0635 | 56% |
| Cs–N | 3.260 | 1 | 0.0087 | 0.0132 | 0.0222 | 0.0320 | 0.0472 | 0.0625 | 66% |
| Cs–N | 3.295 | 1 | 0.0073 | 0.0143 | 0.0256 | 0.0374 | 0.0553 | 0.0734 | 69% |
| Cs–N | 3.314 | 1 | 0.0107 | 0.0290 | 0.0555 | 0.0825 | 0.1231 | 0.1638 | 48% |
| Cs–N | 3.382 | 1 | 0.0157 | 0.0354 | 0.0666 | 0.0987 | 0.1473 | 0.1959 | 63% |
| Cs–N | 3.400 | 1 | 0.0123 | 0.0330 | 0.0632 | 0.0939 | 0.1402 | 0.1865 | 21% |
| Cs–N | 3.486 | 1 | 0.0103 | 0.0177 | 0.0312 | 0.0455 | 0.0674 | 0.0895 | 40% |
| Cs–N | 3.491 | 1 | 0.0118 | 0.0241 | 0.0442 | 0.0651 | 0.0967 | 0.1286 | 38% |
| Cs–N | 3.530 | 1 | 0.0081 | 0.0201 | 0.0375 | 0.0553 | 0.0822 | 0.1092 | 36% |
| Cs–N | 3.625 | 1 | 0.0177 | 0.0497 | 0.0956 | 0.1422 | 0.2124 | 0.2828 | 1% |
| Cs–N | 3.625 | 1 | 0.0123 | 0.0275 | 0.0514 | 0.0759 | 0.1130 | 0.1503 | 22% |
| Cs–N | 3.653 | 1 | 0.0119 | 0.0233 | 0.0426 | 0.0627 | 0.0932 | 0.1239 | 34% |
| Cs–N | 3.743 | 1 | 0.0105 | 0.0202 | 0.0367 | 0.0539 | 0.0800 | 0.1063 | 40% |
| K–Rb | 3.747 | 1 | 0.0072 | 0.0146 | 0.0270 | 0.0399 | 0.0595 | 0.0791 | 60% |
| K–Rb | 3.782 | 1 | 0.0076 | 0.0151 | 0.0280 | 0.0414 | 0.0617 | 0.0820 | 60% |
| Cs–K | 3.813 | 1 | 0.0072 | 0.0152 | 0.0285 | 0.0422 | 0.0630 | 0.0838 | 52% |
| Cs–K | 4.028 | 1 | 0.0067 | 0.0145 | 0.0271 | 0.0401 | 0.0598 | 0.0795 | 42% |
| Cs–K | 4.065 | 1 | 0.0087 | 0.0215 | 0.0410 | 0.0610 | 0.0911 | 0.1213 | 50% |
| Cs–K | 4.276 | 1 | 0.0081 | 0.0201 | 0.0384 | 0.0570 | 0.0851 | 0.1133 | 44% |
| Cs–K | 4.304 | 1 | 0.0088 | 0.0230 | 0.0441 | 0.0656 | 0.0981 | 0.1306 | 46% |
| Cs–K | 4.398 | 1 | 0.0079 | 0.0188 | 0.0357 | 0.0530 | 0.0791 | 0.1052 | 34% |
| K–Tl | 3.425 | 1 | 0.0050 | 0.0085 | 0.0152 | 0.0223 | 0.0332 | 0.0441 | 69% |
| K–Tl | 3.520 | 1 | 0.0057 | 0.0106 | 0.0195 | 0.0287 | 0.0427 | 0.0568 | 63% |
| K–Tl | 3.539 | 1 | 0.0058 | 0.0113 | 0.0209 | 0.0308 | 0.0459 | 0.0611 | 64% |
| K–Tl | 3.571 | 1 | 0.0058 | 0.0117 | 0.0216 | 0.0319 | 0.0474 | 0.0631 | 58% |
| K–Tl | 3.603 | 1 | 0.0056 | 0.0111 | 0.0205 | 0.0303 | 0.0451 | 0.0600 | 54% |
| K–Tl | 3.617 | 1 | 0.0063 | 0.0135 | 0.0253 | 0.0374 | 0.0558 | 0.0742 | 57% |
| K–Tl | 3.650 | 1 | 0.0070 | 0.0150 | 0.0281 | 0.0417 | 0.0622 | 0.0827 | 57% |
| K–Tl | 3.651 | 1 | 0.0064 | 0.0137 | 0.0257 | 0.0380 | 0.0566 | 0.0753 | 53% |
| K–Tl | 3.651 | 1 | 0.0060 | 0.0129 | 0.0241 | 0.0356 | 0.0530 | 0.0705 | 48% |
| K–Tl | 3.659 | 1 | 0.0068 | 0.0152 | 0.0286 | 0.0423 | 0.0632 | 0.0840 | 58% |
| K–Tl | 3.666 | 1 | 0.0071 | 0.0154 | 0.0290 | 0.0431 | 0.0643 | 0.0855 | 62% |
| K–Tl | 3.679 | 1 | 0.0070 | 0.0156 | 0.0294 | 0.0437 | 0.0652 | 0.0867 | 44% |
| K–Tl | 3.692 | 1 | 0.0074 | 0.0173 | 0.0328 | 0.0487 | 0.0726 | 0.0967 | 53% |
| K–Tl | 3.693 | 1 | 0.0064 | 0.0142 | 0.0265 | 0.0393 | 0.0586 | 0.0780 | 37% |
| K–Tl | 3.697 | 1 | 0.0071 | 0.0160 | 0.0302 | 0.0448 | 0.0668 | 0.0889 | 41% |
| K–Tl | 3.703 | 1 | 0.0068 | 0.0152 | 0.0287 | 0.0425 | 0.0634 | 0.0844 | 46% |
| K–Tl | 3.703 | 1 | 0.0079 | 0.0196 | 0.0373 | 0.0555 | 0.0829 | 0.1103 | 51% |
| K–Tl | 3.721 | 1 | 0.0060 | 0.0128 | 0.0238 | 0.0351 | 0.0523 | 0.0696 | 44% |
| K–Tl | 3.767 | 1 | 0.0068 | 0.0156 | 0.0294 | 0.0436 | 0.0650 | 0.0865 | 41% |
| K–Tl | 3.799 | 1 | 0.0076 | 0.0184 | 0.0351 | 0.0522 | 0.0779 | 0.1037 | 38% |
| K–Tl | 3.841 | 1 | 0.0080 | 0.0199 | 0.0381 | 0.0566 | 0.0846 | 0.1126 | 26% |
| K–Tl | 3.893 | 1 | 0.0090 | 0.0245 | 0.0471 | 0.0702 | 0.1050 | 0.1398 | 40% |
| K–Tl | 3.960 | 1 | 0.0090 | 0.0235 | 0.0453 | 0.0674 | 0.1008 | 0.1342 | 34% |
| K–Tl | 4.127 | 1 | 0.0091 | 0.0260 | 0.0502 | 0.0748 | 0.1118 | 0.1489 | 18% |
| Cs–Rb | 4.146 | 1 | 0.0067 | 0.0189 | 0.0367 | 0.0547 | 0.0818 | 0.1090 | 50% |
| Cs–Rb | 4.804 | 1 | 0.0090 | 0.0292 | 0.0572 | 0.0854 | 0.1279 | 0.1705 | 46% |
| Cs–Rb | 4.869 | 1 | 0.0079 | 0.0248 | 0.0485 | 0.0724 | 0.1084 | 0.1445 | 25% |
| Cs–Rb | 4.889 | 1 | 0.0095 | 0.0313 | 0.0615 | 0.0919 | 0.1377 | 0.1835 | 34% |
| Cs–Rb | 4.917 | 1 | 0.0113 | 0.0400 | 0.0788 | 0.1178 | 0.1765 | 0.2353 | 53% |
| Cs–Rb | 4.946 | 1 | 0.0103 | 0.0353 | 0.0695 | 0.1039 | 0.1556 | 0.2074 | 29% |
| Cs–Rb | 4.974 | 1 | 0.0105 | 0.0363 | 0.0714 | 0.1067 | 0.1599 | 0.2131 | 30% |
| Cs–Rb | 5.019 | 1 | 0.0110 | 0.0389 | 0.0766 | 0.1147 | 0.1718 | 0.2289 | 36% |
| Cs–Rb | 5.045 | 1 | 0.0107 | 0.0375 | 0.0739 | 0.1105 | 0.1656 | 0.2206 | 27% |
| Cs–Rb | 5.047 | 1 | 0.0131 | 0.0490 | 0.0967 | 0.1448 | 0.2170 | 0.2892 | 36% |
| Cs–Rb | 5.091 | 1 | 0.0115 | 0.0411 | 0.0811 | 0.1213 | 0.1817 | 0.2422 | 24% |
| Cs–Rb | 5.147 | 1 | 0.0127 | 0.0467 | 0.0922 | 0.1379 | 0.2067 | 0.2755 | 33% |
| Cs–Rb | 5.185 | 1 | 0.0152 | 0.0596 | 0.1180 | 0.1766 | 0.2647 | 0.3529 | 30% |
| Cs–Rb | 5.339 | 1 | 0.0132 | 0.0493 | 0.0974 | 0.1458 | 0.2185 | 0.2913 | 20% |
| Cs–Rb | 5.359 | 1 | 0.0129 | 0.0484 | 0.0956 | 0.1431 | 0.2144 | 0.2857 | 14% |
| Cs–Rb | 5.568 | 1 | 0.0155 | 0.0607 | 0.1203 | 0.1801 | 0.2699 | 0.3598 | 8% |
| Cs–Rb | 5.583 | 1 | 0.0177 | 0.0718 | 0.1424 | 0.2132 | 0.3196 | 0.4261 | −3% |
| Rb–Tl | 3.745 | 1 | 0.0053 | 0.0146 | 0.0282 | 0.0420 | 0.0629 | 0.0837 | 48% |
| Rb–Tl | 3.749 | 1 | 0.0048 | 0.0123 | 0.0237 | 0.0352 | 0.0526 | 0.0701 | 47% |
| Rb–Tl | 3.799 | 1 | 0.0057 | 0.0163 | 0.0315 | 0.0470 | 0.0704 | 0.0938 | 43% |
| Rb–Tl | 3.806 | 1 | 0.0053 | 0.0145 | 0.0280 | 0.0417 | 0.0624 | 0.0831 | 43% |
| Rb–Tl | 3.900 | 1 | 0.0062 | 0.0184 | 0.0357 | 0.0533 | 0.0798 | 0.1063 | 40% |
| Rb–Tl | 4.175 | 1 | 0.0067 | 0.0207 | 0.0404 | 0.0603 | 0.0903 | 0.1203 | 41% |
| Rb–Tl | 4.246 | 1 | 0.0086 | 0.0297 | 0.0585 | 0.0874 | 0.1310 | 0.1745 | 6% |
| Rb–Tl | 4.317 | 1 | 0.0088 | 0.0307 | 0.0603 | 0.0902 | 0.1351 | 0.1800 | 13% |
| Rb–Tl | 4.748 | 1 | 0.0062 | 0.0186 | 0.0361 | 0.0539 | 0.0807 | 0.1075 | 19% |
| Cs–Tl | 3.729 | 1 | 0.0034 | 0.0083 | 0.0158 | 0.0235 | 0.0351 | 0.0468 | 64% |
| Cs–Tl | 3.800 | 1 | 0.0039 | 0.0104 | 0.0200 | 0.0298 | 0.0445 | 0.0593 | 66% |
| Cs–Tl | 3.844 | 1 | 0.0044 | 0.0123 | 0.0239 | 0.0357 | 0.0534 | 0.0711 | 58% |
| Cs–Tl | 3.868 | 1 | 0.0043 | 0.0119 | 0.0230 | 0.0343 | 0.0513 | 0.0684 | 56% |
| Cs–Tl | 4.006 | 1 | 0.0055 | 0.0172 | 0.0337 | 0.0503 | 0.0754 | 0.1004 | 46% |
| Cs–Tl | 4.053 | 1 | 0.0056 | 0.0180 | 0.0353 | 0.0528 | 0.0791 | 0.1054 | 39% |
| Cs–Tl | 4.074 | 1 | 0.0073 | 0.0262 | 0.0517 | 0.0774 | 0.1159 | 0.1545 | 43% |
| Cs–Tl | 4.099 | 1 | 0.0057 | 0.0187 | 0.0366 | 0.0547 | 0.0819 | 0.1092 | 34% |
| Cs–Tl | 4.240 | 1 | 0.0060 | 0.0201 | 0.0395 | 0.0591 | 0.0884 | 0.1179 | 29% |
| Tl–Tl | 3.083 | 1 | 0.0022 | 0.0045 | 0.0085 | 0.0126 | 0.0188 | 0.0250 | 81% |
| Tl–Tl | 3.146 | 1 | 0.0023 | 0.0052 | 0.0097 | 0.0144 | 0.0215 | 0.0287 | 75% |
| Tl–Tl | 3.147 | 1 | 0.0025 | 0.0056 | 0.0107 | 0.0159 | 0.0237 | 0.0316 | 76% |
| Tl–Tl | 3.165 | 1 | 0.0026 | 0.0062 | 0.0118 | 0.0175 | 0.0262 | 0.0348 | 79% |
| Tl–Tl | 3.166 | 1 | 0.0025 | 0.0056 | 0.0107 | 0.0158 | 0.0237 | 0.0315 | 75% |
| Tl–Tl | 3.169 | 1 | 0.0025 | 0.0058 | 0.0110 | 0.0164 | 0.0244 | 0.0325 | 75% |
| Tl–Tl | 3.174 | 1 | 0.0026 | 0.0060 | 0.0115 | 0.0171 | 0.0255 | 0.0339 | 80% |
| Tl–Tl | 3.198 | 1 | 0.0027 | 0.0066 | 0.0125 | 0.0187 | 0.0279 | 0.0371 | 71% |
| Tl–Tl | 3.199 | 1 | 0.0025 | 0.0057 | 0.0109 | 0.0162 | 0.0242 | 0.0322 | 71% |
| Tl–Tl | 3.201 | 1 | 0.0026 | 0.0061 | 0.0116 | 0.0173 | 0.0258 | 0.0344 | 70% |
| Tl–Tl | 3.216 | 1 | 0.0030 | 0.0078 | 0.0150 | 0.0223 | 0.0334 | 0.0445 | 68% |
| Tl–Tl | 3.218 | 1 | 0.0027 | 0.0065 | 0.0124 | 0.0184 | 0.0275 | 0.0366 | 69% |
| Tl–Tl | 3.292 | 1 | 0.0029 | 0.0074 | 0.0142 | 0.0211 | 0.0315 | 0.0420 | 63% |
| Tl–Tl | 3.294 | 1 | 0.0030 | 0.0078 | 0.0149 | 0.0222 | 0.0332 | 0.0442 | 71% |
| Tl–Tl | 3.298 | 1 | 0.0033 | 0.0093 | 0.0181 | 0.0270 | 0.0404 | 0.0538 | 64% |
| Tl–Tl | 3.328 | 1 | 0.0022 | 0.0047 | 0.0088 | 0.0130 | 0.0194 | 0.0258 | 72% |

Where a shell is narrow, a measurement sees its thermal σ² and the static variance of its lengths added together. By kind, and split at any gap of over 0.2 Å, these are:

| Pair | Contacts in the primitive cell | Mean length (Å) | Static variance (Å²) | Thermal σ² at 20 K (Å²) | At 300 K | Range of lengths (Å) | Range of σ² at 300 K |
| --- | --- | --- | --- | --- | --- | --- | --- |
| N–N | 5 | 1.181 | 0.0000 | 0.0014 | 0.0014 | 1.176 to 1.182 | 0.0013 to 0.0014 |
| K–N | 6 | 2.941 | 0.0033 | 0.0102 | 0.0379 | 2.830 to 3.003 | 0.0247 to 0.0598 |
| Cs–N | 37 | 3.268 | 0.0312 | 0.0092 | 0.0428 | 3.079 to 3.743 | 0.0192 to 0.1422 |
| K–Rb | 2 | 3.764 | 0.0003 | 0.0074 | 0.0407 | 3.747 to 3.782 | 0.0399 to 0.0414 |
| Cs–K from 3.81 Å | 1 | 3.813 | 0.0000 | 0.0072 | 0.0422 | 3.813 to 3.813 | 0.0422 to 0.0422 |
| Cs–K from 4.03 Å | 2 | 4.046 | 0.0003 | 0.0077 | 0.0505 | 4.028 to 4.065 | 0.0401 to 0.0610 |
| Cs–K from 4.28 Å | 3 | 4.326 | 0.0027 | 0.0083 | 0.0585 | 4.276 to 4.398 | 0.0530 to 0.0656 |
| K–Tl | 24 | 3.701 | 0.0208 | 0.0069 | 0.0440 | 3.425 to 4.127 | 0.0223 to 0.0748 |
| Cs–Rb from 4.15 Å | 1 | 4.146 | 0.0000 | 0.0067 | 0.0547 | 4.146 to 4.146 | 0.0547 to 0.0547 |
| Cs–Rb from 4.80 Å | 14 | 5.045 | 0.0259 | 0.0113 | 0.1195 | 4.804 to 5.359 | 0.0724 to 0.1766 |
| Cs–Rb from 5.57 Å | 2 | 5.575 | 0.0001 | 0.0166 | 0.1967 | 5.568 to 5.583 | 0.1801 to 0.2132 |
| Rb–Tl from 3.75 Å | 5 | 3.800 | 0.0031 | 0.0055 | 0.0439 | 3.745 to 3.900 | 0.0352 to 0.0533 |
| Rb–Tl from 4.17 Å | 3 | 4.246 | 0.0034 | 0.0080 | 0.0793 | 4.175 to 4.317 | 0.0603 to 0.0902 |
| Rb–Tl from 4.75 Å | 1 | 4.748 | 0.0000 | 0.0062 | 0.0539 | 4.748 to 4.748 | 0.0539 to 0.0539 |
| Cs–Tl | 9 | 3.968 | 0.0246 | 0.0051 | 0.0464 | 3.729 to 4.240 | 0.0235 to 0.0774 |
| Tl–Tl | 16 | 3.206 | 0.0042 | 0.0026 | 0.0179 | 3.083 to 3.328 | 0.0126 to 0.0270 |

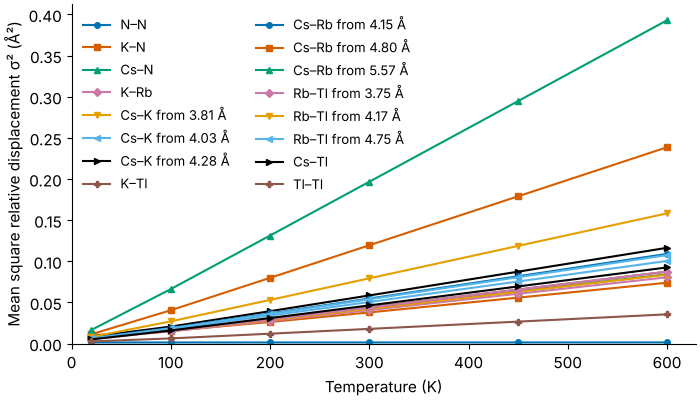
The mean σ² of each kind of near contact in S354. A stiff bond has a small value that rises slowly.

### Pair distribution

Every pair within 13.5 Å adds a Gaussian of variance σ² at its distance. With ρᵢⱼ(r) the pairs of two elements per Å and per atom, each counted from both of its atoms, ρ the atoms per Å³ and w an element's weight, G(r) = Σ wᵢ·wⱼ·ρᵢⱼ(r)/(⟨w⟩²·r) − 4πr·ρ. Here ρ = 1/45.565. For X-rays w is taken as the atomic number, and for neutrons it is the natural element's scattering length in pymatgen's table. At 300 K, in 1/Å²:

| r (Å) | X-rays | neutrons |
| --- | --- | --- |
| 1.20 | −0.26 | 3.47 |
| 1.30 | −0.36 | −0.34 |
| 1.40 | −0.39 | −0.39 |
| 1.50 | −0.41 | −0.41 |
| 1.60 | −0.44 | −0.44 |
| 1.70 | −0.47 | −0.47 |
| 1.80 | −0.50 | −0.50 |
| 1.90 | −0.52 | −0.52 |
| 2.00 | −0.55 | −0.55 |
| 2.10 | −0.58 | −0.58 |
| 2.20 | −0.61 | −0.61 |
| 2.30 | −0.63 | −0.50 |
| 2.40 | −0.66 | −0.39 |
| 2.50 | −0.69 | −0.67 |
| 2.60 | −0.71 | −0.66 |
| 2.70 | −0.72 | −0.61 |
| 2.80 | −0.65 | −0.46 |
| 2.90 | −0.28 | −0.08 |
| 3.00 | 0.79 | 0.62 |
| 3.10 | 2.24 | 1.40 |
| 3.20 | 2.80 | 1.65 |
| 3.30 | 2.06 | 1.24 |
| 3.40 | 0.96 | 0.68 |
| 3.50 | 0.38 | 0.38 |
| 3.60 | 0.36 | 0.34 |
| 3.70 | 0.52 | 0.38 |
| 3.80 | 0.58 | 0.38 |
| 3.90 | 0.47 | 0.32 |
| 4.00 | 0.30 | 0.25 |
| 4.10 | 0.14 | 0.21 |
| 4.20 | 0.03 | 0.18 |
| 4.30 | −0.05 | 0.15 |
| 4.40 | −0.10 | 0.11 |
| 4.50 | −0.12 | 0.08 |
| 4.60 | −0.10 | 0.09 |
| 4.70 | −0.04 | 0.13 |
| 4.80 | 0.04 | 0.18 |
| 4.90 | 0.16 | 0.24 |
| 5.00 | 0.33 | 0.30 |
| 5.10 | 0.46 | 0.33 |
| 5.20 | 0.38 | 0.27 |
| 5.30 | 0.09 | 0.12 |
| 5.40 | −0.26 | −0.05 |
| 5.50 | −0.49 | −0.18 |
| 5.60 | −0.55 | −0.22 |
| 5.70 | −0.47 | −0.19 |
| 5.80 | −0.29 | −0.10 |
| 5.90 | −0.07 | 0.04 |
| 6.00 | 0.15 | 0.19 |
| 6.10 | 0.31 | 0.32 |
| 6.20 | 0.39 | 0.42 |
| 6.30 | 0.39 | 0.47 |
| 6.40 | 0.33 | 0.49 |
| 6.50 | 0.29 | 0.48 |
| 6.60 | 0.29 | 0.49 |
| 6.70 | 0.33 | 0.49 |
| 6.80 | 0.39 | 0.48 |
| 6.90 | 0.45 | 0.43 |
| 7.00 | 0.47 | 0.35 |
| 7.10 | 0.43 | 0.23 |
| 7.20 | 0.33 | 0.11 |
| 7.30 | 0.18 | 0.00 |
| 7.40 | 0.01 | −0.06 |
| 7.50 | −0.13 | −0.08 |
| 7.60 | −0.21 | −0.05 |
| 7.70 | −0.22 | 0.00 |
| 7.80 | −0.16 | 0.07 |
| 7.90 | −0.06 | 0.13 |
| 8.00 | 0.07 | 0.19 |

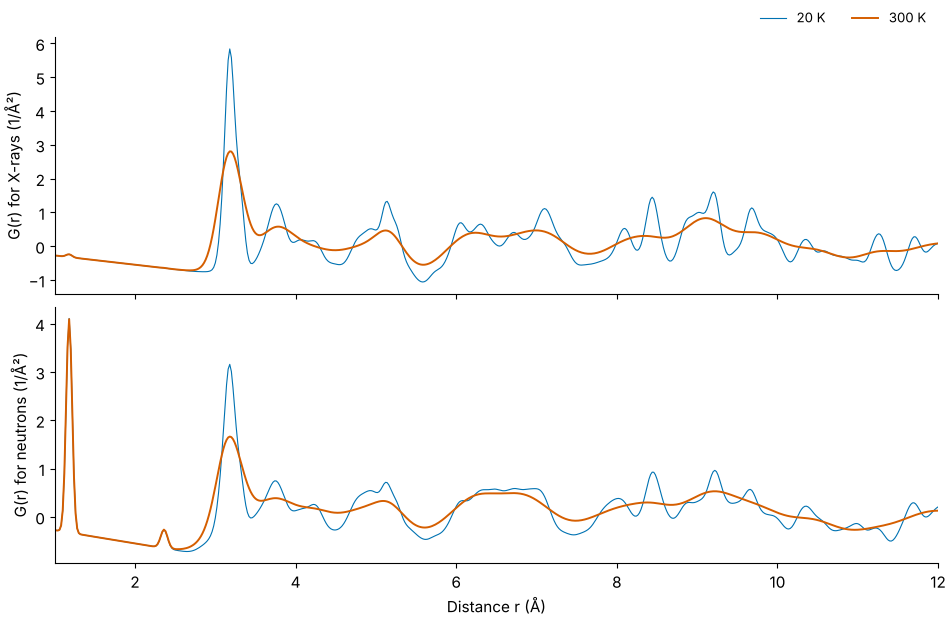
The reduced pair distribution function of S354 at 20 and 300 K, weighted for X-rays and for neutrons. The peaks' widths come from harmonic vibration alone, with no instrument's blur.

### Kinetic energies and isotopes

An atom's kinetic energy K is half of its share of every mode's energy, and its mean force constant is its mass times its mean square angular frequency. K exceeds the classical 3kT/2 by an amount that, when hot, goes as the force constant over the mass, so among one element's sites the stiffest draws the heavy isotopes most. Modes too soft to count elsewhere are given their classical energy here. For a nominal isotope one unit heavier than the element's mean mass m, whether or not it has one, ln β = (K/kT − 3/2)/(m + 1), to first order in the mass. For the first site below at 300 K that is (60.428/25.852 − 1.5)/(14.01 + 1) = 55.81×10⁻³. Between two phases at equilibrium the difference of their 1000 ln β is the vibrational part of the fractionation, per thousand. In the heaviest elements the nucleus's size matters more.

| Element | Atoms | Nearest neighbour (Å) | K at 20 K (meV) | K at 300 K | K at 600 K | Force constant (N/m) | 1000 ln β at 300 K | At 600 K |
| --- | --- | --- | --- | --- | --- | --- | --- | --- |
| N | 1 | 1.182 | 39.186 | 60.428 | 92.731 | 415 | 55.81 | 19.56 |
| N | 1 | 1.182 | 45.130 | 65.106 | 95.457 | 483 | 67.86 | 23.07 |
| N | 1 | 1.176 | 40.288 | 61.854 | 94.064 | 462 | 59.48 | 21.27 |
| N | 1 | 1.176 | 40.298 | 61.933 | 94.110 | 463 | 59.68 | 21.33 |
| N | 1 | 1.182 | 44.133 | 64.959 | 95.417 | 483 | 67.48 | 23.02 |
| N | 1 | 1.182 | 39.379 | 61.396 | 93.675 | 448 | 58.30 | 20.77 |
| N | 1 | 1.182 | 39.944 | 60.569 | 92.791 | 416 | 56.17 | 19.63 |
| N | 1 | 1.182 | 72.850 | 85.148 | 110.406 | 940 | 119.52 | 42.34 |
| N | 1 | 1.182 | 38.228 | 60.825 | 93.295 | 438 | 56.83 | 20.28 |
| K | 1 | 3.606 | 7.837 | 39.340 | 77.838 | 17 | 0.54 | 0.14 |
| K | 1 | 3.571 | 8.432 | 39.425 | 77.881 | 20 | 0.62 | 0.16 |
| K | 1 | 3.520 | 7.416 | 39.271 | 77.803 | 15 | 0.48 | 0.12 |
| K | 1 | 3.650 | 6.458 | 39.143 | 77.739 | 11 | 0.35 | 0.09 |
| K | 1 | 2.966 | 8.843 | 39.509 | 77.923 | 23 | 0.71 | 0.18 |
| K | 1 | 2.830 | 9.349 | 39.619 | 77.979 | 26 | 0.81 | 0.20 |
| Rb | 1 | 4.716 | 3.861 | 38.876 | 77.605 | 7 | 0.04 | 0.01 |
| Rb | 1 | 4.752 | 3.697 | 38.861 | 77.598 | 6 | 0.04 | 0.01 |
| Rb | 1 | 4.745 | 3.810 | 38.871 | 77.603 | 6 | 0.04 | 0.01 |
| Rb | 1 | 4.175 | 4.096 | 38.896 | 77.615 | 8 | 0.05 | 0.01 |
| Rb | 1 | 4.368 | 3.953 | 38.885 | 77.609 | 7 | 0.05 | 0.01 |
| Rb | 1 | 4.755 | 3.907 | 38.879 | 77.607 | 7 | 0.05 | 0.01 |
| Rb | 1 | 3.745 | 5.575 | 39.050 | 77.692 | 18 | 0.12 | 0.03 |
| Cs | 1 | 3.158 | 4.676 | 38.971 | 77.653 | 20 | 0.06 | 0.01 |
| Cs | 1 | 3.130 | 5.480 | 39.063 | 77.699 | 30 | 0.08 | 0.02 |
| Cs | 1 | 3.080 | 5.546 | 39.070 | 77.703 | 31 | 0.08 | 0.02 |
| Cs | 1 | 3.079 | 4.146 | 38.917 | 77.626 | 15 | 0.04 | 0.01 |
| Cs | 1 | 3.114 | 4.924 | 39.009 | 77.672 | 24 | 0.07 | 0.02 |
| Cs | 1 | 3.117 | 5.324 | 39.067 | 77.701 | 31 | 0.08 | 0.02 |
| Cs | 1 | 3.844 | 4.181 | 38.904 | 77.619 | 13 | 0.04 | 0.01 |
| Tl | 1 | 3.083 | 5.507 | 39.056 | 77.695 | 45 | 0.05 | 0.01 |
| Tl | 1 | 3.147 | 5.149 | 39.009 | 77.672 | 37 | 0.04 | 0.01 |
| Tl | 1 | 3.146 | 5.637 | 39.058 | 77.696 | 46 | 0.05 | 0.01 |
| Tl | 1 | 3.146 | 5.360 | 39.036 | 77.685 | 42 | 0.05 | 0.01 |
| Tl | 1 | 3.165 | 5.042 | 38.999 | 77.667 | 36 | 0.04 | 0.01 |
| Tl | 1 | 3.147 | 5.466 | 39.045 | 77.690 | 43 | 0.05 | 0.01 |
| Tl | 1 | 3.083 | 5.950 | 39.101 | 77.718 | 52 | 0.06 | 0.02 |

## Limits

As a test, six supercells were drawn from the harmonic phonons' own distribution of displacements, with zero-point motion. This is the rms force that the harmonic constants miss in them, as a share of the whole, at the first of 100, 300 and 600 K where it passes 40%. The test's supercell is smaller than the phonons', and has harmonic constants of its own. A large share need not shift an element's mean frequency much.

| T (K) | All atoms of S354 | N | K | Rb | Cs | Tl |
| --- | --- | --- | --- | --- | --- | --- |
| 100 | 58% | 59% | 26% | 26% | 37% | 22% |

The motion is harmonic, so the peaks are symmetric. These values have no error bar of their own. For these phonons DFT's structure of S354 was relaxed afresh in the learned potential, which changed it by −2.0% in volume and up to 0.59 Å in an atom's place. The phonons are those of the result, which can differ from the search's structure too. In S354 58% of the rms force at 100 K isn't harmonic, so its values at that temperature and above are rough. No separate long-range electric term is added to the phonons, so the splitting of longitudinal from transverse optical modes is missing at Γ and rough near it. The Cs–N shell has no clear end, as the next distance after 3.743 Å is 3.894 Å. The list of K–Rb contacts stops at a gap after 3.782 Å. The next, at 4.156 Å, is still a close one, so the count doesn't give the coordination number. The list of Cs–K contacts stops at a gap after 4.398 Å. The next, at 4.633 Å, is still a close one, so the count doesn't give the coordination number.
